# Inelastic neutron scattering: Mg5Zn8Sn5O4F28, polymorph F3

The nominal charges in Mg5Zn8Sn5O4F28 are Mg +2, Zn +2, Sn +2, O -2 and F -1.

The phonons here are calculated in the learned interatomic potential that was used for the structure search.

A neutron that creates a phonon loses that phonon's energy, so the scattering at each momentum transfer Q maps the spectrum. For one mode of angular frequency ω and eigenvector e, the strength is |Σ b·exp(−Q·U·Q/2)·(Q·e)/√m|²·(n + 1)·ħ/(2ω). Σ runs over the primitive cell's N atoms, b is the natural element's coherent scattering length in pymatgen's table, U the atom's mean square displacement, m its mass and n the mode's occupation. The dynamical matrix is taken at Q with the atoms' positions in its phases, so e already holds the phase factor through which the atoms interfere. S(Q, E) is the sum of the strengths in an energy bin, averaged over the directions of Q, and divided by N and by the bin's width. Modes under 0.1 THz are left out.

Polymorph F3's values are those of ordering F3-1 (P1, 50 atoms) alone. It stands for 100% of the weight at 300 K, which is its own and that of any other orderings that weren't calculated and are assigned to it. It is periodic, so disorder among the sites isn't included.

## Polymorph F3

The phonons are the learned potential's, from a supercell of 3500 atoms. In each of 40 shells of Q, 0.25 1/Å thick, 100 vectors were drawn at random. The table gives S(Q, E) in thousandths of fm² per meV and atom, averaged over ranges of Q in 1/Å. Empty rows are skipped. Below the optical modes the scattering comes from few of the vectors, and is the least sure. Warming fills the low modes, but its thermal factor also weakens every one-phonon line, so the warm spectrum can lie under the cold one at high energies.

| Energy (meV) | 20 K, Q 0 to 2 | 20 K, Q 2 to 4 | 20 K, Q 4 to 6 | 20 K, Q 6 to 8 | 20 K, Q 8 to 10 | 300 K, Q 2 to 10 |
| --- | --- | --- | --- | --- | --- | --- |
| 0.0 to 1.9 | 0.1 | 2.8 | 2.6 | 9.7 | 25.0 | 68.1 |
| 1.9 to 3.9 | 0.2 | 7.3 | 16.7 | 26.9 | 64.9 | 143.4 |
| 3.9 to 5.8 | 0.5 | 10.4 | 21.2 | 58.2 | 79.4 | 152.5 |
| 5.8 to 7.8 | 1.5 | 25.3 | 55.2 | 114.5 | 159.3 | 243.4 |
| 7.8 to 9.7 | 1.6 | 23.6 | 53.4 | 105.5 | 153.9 | 189.8 |
| 9.7 to 11.7 | 1.5 | 22.6 | 52.9 | 99.2 | 151.3 | 158.0 |
| 11.7 to 13.6 | 1.9 | 25.9 | 57.7 | 114.1 | 158.4 | 150.8 |
| 13.6 to 15.5 | 2.5 | 30.3 | 71.2 | 135.0 | 189.7 | 157.1 |
| 15.5 to 17.5 | 2.5 | 31.9 | 78.2 | 143.9 | 198.6 | 152.1 |
| 17.5 to 19.4 | 2.4 | 29.5 | 70.5 | 131.4 | 183.1 | 128.9 |
| 19.4 to 21.4 | 2.4 | 28.3 | 69.4 | 127.0 | 175.0 | 116.5 |
| 21.4 to 23.3 | 2.4 | 24.0 | 57.9 | 106.6 | 149.8 | 93.7 |
| 23.3 to 25.3 | 2.2 | 22.8 | 55.5 | 101.7 | 139.9 | 85.8 |
| 25.3 to 27.2 | 2.3 | 21.6 | 51.5 | 93.9 | 133.3 | 77.3 |
| 27.2 to 29.1 | 2.0 | 18.6 | 45.7 | 83.3 | 117.5 | 66.0 |
| 29.1 to 31.1 | 2.0 | 17.1 | 42.9 | 77.3 | 111.1 | 60.3 |
| 31.1 to 33.0 | 2.0 | 15.5 | 40.7 | 72.8 | 98.1 | 54.2 |
| 33.0 to 35.0 | 1.7 | 13.0 | 33.6 | 62.2 | 85.1 | 45.1 |
| 35.0 to 36.9 | 2.1 | 13.5 | 35.2 | 63.1 | 92.1 | 46.5 |
| 36.9 to 38.8 | 1.8 | 11.7 | 29.6 | 55.0 | 81.3 | 39.6 |
| 38.8 to 40.8 | 1.8 | 11.4 | 28.6 | 49.5 | 70.3 | 35.6 |
| 40.8 to 42.7 | 1.6 | 10.1 | 24.4 | 45.7 | 65.0 | 31.8 |
| 42.7 to 44.7 | 1.1 | 7.5 | 19.9 | 35.7 | 50.6 | 24.8 |
| 44.7 to 46.6 | 1.3 | 8.4 | 21.8 | 40.0 | 59.4 | 27.8 |
| 46.6 to 48.6 | 1.2 | 7.0 | 19.1 | 33.3 | 51.5 | 23.7 |
| 48.6 to 50.5 | 1.1 | 6.4 | 18.5 | 31.1 | 48.0 | 22.1 |
| 50.5 to 52.4 | 1.1 | 6.5 | 17.4 | 28.7 | 46.8 | 20.8 |
| 52.4 to 54.4 | 1.3 | 6.2 | 17.1 | 28.8 | 45.2 | 20.0 |
| 54.4 to 56.3 | 1.3 | 6.0 | 16.2 | 26.3 | 41.9 | 18.4 |
| 56.3 to 58.3 | 1.3 | 6.1 | 16.3 | 27.4 | 44.2 | 18.7 |
| 58.3 to 60.2 | 1.5 | 5.2 | 15.9 | 24.7 | 40.6 | 17.2 |
| 60.2 to 62.2 | 1.4 | 5.0 | 14.0 | 23.1 | 39.0 | 16.1 |
| 62.2 to 64.1 | 1.4 | 4.8 | 13.9 | 22.8 | 36.9 | 15.4 |
| 64.1 to 66.0 | 1.0 | 3.4 | 10.1 | 16.1 | 25.1 | 10.7 |
| 66.0 to 68.0 | 0.9 | 2.9 | 8.6 | 13.9 | 23.1 | 9.4 |
| 68.0 to 69.9 | 0.4 | 1.4 | 4.0 | 6.3 | 10.0 | 4.2 |
| 69.9 to 71.9 | 0.5 | 1.9 | 5.3 | 9.4 | 14.2 | 6.1 |
| 71.9 to 73.8 | 0.4 | 1.3 | 3.8 | 6.6 | 9.9 | 4.3 |
| 73.8 to 75.8 | 0.2 | 0.7 | 2.3 | 3.7 | 6.3 | 2.6 |

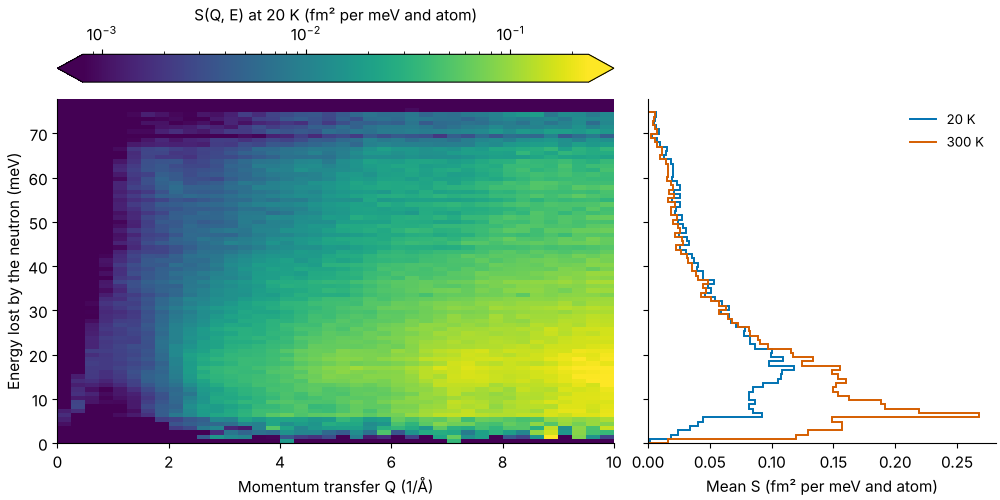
The coherent one-phonon scattering by a powder of F3 at 20 K (left, on a logarithmic scale), and its mean over Q from 2 to 10 1/Å at two temperatures (right). The speckle comes from sampling 100 vectors in each shell of Q.

These are the peaks of the mean spectrum at 20 K. A peak is a bin, 0.97 meV wide, that stands over three combined standard errors above the dip between it and any higher one. The search starts after the first bin that lies wholly above 0.1 THz, and at most the ten highest are listed.

| Energy (meV) | THz | S (fm² per meV and atom) | Standard error of S over ten batches of directions |
| --- | --- | --- | --- |
| 6.3 | 1.53 | 0.0924 | ±0.0021 |
| 17.0 | 4.11 | 0.1178 | ±0.0015 |
| 18.9 | 4.58 | 0.1094 | ±0.0008 |
| 30.6 | 7.40 | 0.0655 | ±0.0006 |
| 36.4 | 8.81 | 0.0537 | ±0.0006 |
| 45.2 | 10.92 | 0.0332 | ±0.0006 |
| 48.1 | 11.62 | 0.0304 | ±0.0004 |
| 51.0 | 12.33 | 0.0275 | ±0.0006 |
| 53.9 | 13.03 | 0.0262 | ±0.0004 |
| 57.8 | 13.97 | 0.0258 | ±0.0004 |

## Limits

As a test, six supercells were drawn from the harmonic phonons' own distribution of displacements, with zero-point motion. This is the rms force that the harmonic constants miss in them, as a share of the whole, at the first of 100, 300 and 600 K where it passes 40%. The test's supercell is smaller than the phonons', and has harmonic constants of its own. A large share need not shift an element's mean frequency much.

| T (K) | All atoms of F3 | O | F | Mg | Zn | Sn |
| --- | --- | --- | --- | --- | --- | --- |
| 600 | 50% | 35% | 51% | 39% | 59% | 44% |

The bars cover the sampling alone. Incoherent scattering, absorption, scattering by several phonons and the modes' widths are left out, as is which Q and E an instrument can reach. In F3 50% of the rms force at 600 K isn't harmonic, so its values at that temperature and above are rough. No separate long-range electric term is added to the phonons, so the splitting of longitudinal from transverse optical modes is missing at Γ and rough near it.
